# The orderings of TaVCu18As3PO24 on framework F1

The nominal charges in TaVCu18As3PO24 are Ta +5, V +5, Cu +1, As +5, P +5 and O -2. This lists ways in which its elements can be arranged on one framework, each relaxed, atoms and cell together. These energies come from a learned interatomic potential, not from DFT, and are for static structures at zero pressure.

Framework F1 was taken from state S1. In its cell of 48 atoms, P, V, As and Ta share sites, which gives 120 arrangements. With the shared sites taken as alike it has space group P-1, and 6 symmetry operations map the cell on itself. Symmetry leaves 20 distinct ones, and all were relaxed.

The mean cell, in Å and degrees: a 8.171, b 8.313, c 9.752, α 91.7, β 91.5, γ 109.7
Its other atoms, in fractional coordinates:
Cu 0.124 0.603 0.778
Cu 0.199 0.036 0.902
Cu 0.722 0.501 0.006
Cu 0.779 0.498 0.491
Cu 0.969 0.298 0.929
Cu 0.378 0.400 0.717
Cu 0.455 0.269 0.445
Cu 0.533 0.704 0.568
Cu 0.053 0.168 0.672
Cu 0.111 0.164 0.157
Cu 0.304 0.966 0.597
Cu 0.712 0.067 0.385
Cu 0.788 0.932 0.113
Cu 0.866 0.370 0.234
Cu 0.388 0.837 0.341
Cu 0.448 0.834 0.822
Cu 0.639 0.629 0.264
Cu 0.046 0.734 0.052
O 0.921 0.619 0.694
O 0.822 0.215 0.778
O 0.581 0.385 0.802
O 0.348 0.123 0.051
O 0.698 0.290 0.095
O 0.475 0.045 0.734
O 0.843 0.733 0.950
O 0.658 0.267 0.546
O 0.254 0.286 0.360
O 0.156 0.883 0.447
O 0.914 0.051 0.470
O 0.681 0.790 0.718
O 0.028 0.959 0.764
O 0.807 0.709 0.403
O 0.175 0.399 0.617
O 0.992 0.933 0.212
O 0.585 0.947 0.029
O 0.493 0.546 0.114
O 0.247 0.719 0.139
O 0.013 0.456 0.384
O 0.361 0.627 0.431
O 0.138 0.372 0.067
O 0.510 0.068 0.285
O 0.328 0.603 0.875
The shared sites:
1 0.864 0.770 0.778
2 0.638 0.234 0.718
3 0.197 0.437 0.445
4 0.971 0.899 0.386
5 0.531 0.102 0.112
6 0.306 0.566 0.051

Each line gives the elements on the shared sites in that order, the space group before relaxing if it isn't P1, the number of arrangements that symmetry makes the same as this one, the relaxed volume in Å³/atom, and the energy in meV per atom above the lowest state of TaVCu18As3PO24 that the search found. 

V As As As Ta P, ×6, 12.97, +2.1
As P V As Ta As, ×6, 12.95, +1.5
As P As V Ta As, ×6, 12.97, +1.2
As V As P Ta As, ×6, 12.97, +1.6
P As As V Ta As, ×6, 12.98, +0.3
V P Ta As As As, ×6, 12.95, +1.5
V As Ta P As As, ×6, 12.97, +2.3
As V As P As Ta, ×6, 12.96, +0.4
As P V As As Ta, ×6, 12.97, +0.6
As As Ta As P V, ×6, 12.97, 0.0
As P As V As Ta, ×6, 12.97, +0.2
As P As As Ta V, ×6, 12.98, +1.8
As V Ta P As As, ×6, 12.98, +2.1
P As Ta V As As, ×6, 12.97, +0.9
V P As As Ta As, ×6, 12.96, +1.0
P As As As Ta V, ×6, 12.98, +0.7
As P Ta V As As, ×6, 12.98, +1.9
Ta P As V As As, ×6, 12.99, +2.0
V As As P Ta As, ×6, 12.96, +1.5
V P As As As Ta, ×6, 12.96, +0.2

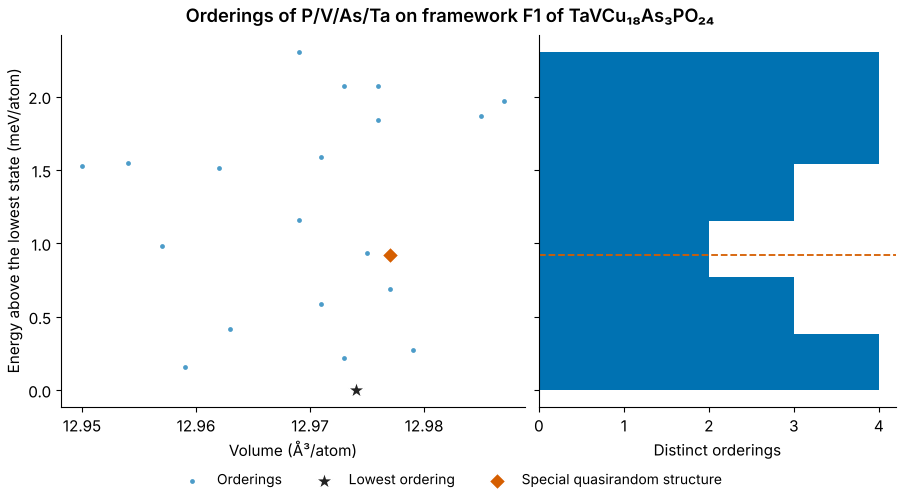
The 20 distinct orderings of P/V/As/Ta in the 48-atom cell of framework F1 lie from 0.0 to +2.3 meV/atom once relaxed. The special quasirandom structure lies at +0.9. The mean over all arrangements is +1.2.
